# The melt: density, structure, diffusion and viscosity: Ca2Hf3Se8S24, polymorph S2

The nominal charges in Ca2Hf3Se8S24 are Ca +2, Hf +4, Se +4 and S -2.

Classical molecular dynamics of the melt in a learned interatomic potential, with diffusion from mean squared displacements and viscosity from the Green–Kubo relation. A melt has no memory of a polymorph, so this holds for the composition. The box holds 296 atoms for 82 ps, so the melt cannot part into two liquids or lose a gas as a real one might, and diffusion in so small a box is somewhat too slow. The nuclei are classical, and the potential has no explicit electrons.

A box of 296 atoms was melted at 1592 K and drawn out into a cube. Copies were run at 1.05, 1.2 and 1.35 times 1130 K, from which a slab of polymorph S2 showed signs of melting beside its melt in the runs on the crystal. The melting point may lie well below that. Each settled for 12 ps and was measured for 20 ps at zero pressure, and then ran for 50 ps at its mean volume with a weak thermostat. The time step was 3 fs.

A run is left out if it swelled to over 2.5 times the volume of the crystal at rest, as when something boils off, or if its volume drifted steadily by over 6% from the first three tenths of the measured stretch to the last three. So is any run hotter than one that swelled.

| T (K) | Volume over the crystal's | Drift (%) | Kept |
| --- | --- | --- | --- |
| 1190 | 1.23 ± 0.01 | -0.1 | yes |
| 1360 | 1.30 ± 0.01 | 1.1 | yes |
| 1530 | 1.34 ± 0.04 | 5.3 | yes |

At 1530 K the volume still changed by over 3%, so the values there are rough.

## Density and heat capacity

The enthalpy is measured from the crystal at rest, whose volume is 24.87 Å³ per atom. Errors are from five blocks, and are doubled, since a melt's blocks are correlated. The density is 1.66054 × 54.509/V, where 54.509 is the mean atomic mass.

| T set (K) | T found (K) | Enthalpy (meV/atom) | V (Å³/atom) | Density (g/cm³) |
| --- | --- | --- | --- | --- |
| 1190 | 1197 | 431.6 ± 7.0 | 30.57 ± 0.09 | 2.961 ± 0.008 |
| 1360 | 1339 | 490.0 ± 3.6 | 32.30 ± 0.31 | 2.802 ± 0.027 |
| 1530 | 1543 | 585.2 ± 20.3 | 33.21 ± 0.92 | 2.726 ± 0.076 |

A melt that is still settling, or boiling, shows a drift. These are successive tenths of each measured stretch, as the enthalpy and V.

| Tenth | 1190 K | 1360 K | 1530 K |
| --- | --- | --- | --- |
| 1 | 448.3, 30.48 | 486.6, 31.90 | 599.8, 31.29 |
| 2 | 432.3, 30.42 | 496.5, 32.32 | 593.5, 31.62 |
| 3 | 423.9, 30.73 | 500.3, 32.68 | 606.6, 32.78 |
| 4 | 433.3, 30.57 | 484.9, 32.35 | 600.2, 33.96 |
| 5 | 440.3, 30.42 | 477.6, 32.69 | 621.8, 34.42 |
| 6 | 435.7, 30.93 | 494.9, 31.58 | 586.6, 33.57 |
| 7 | 422.5, 30.62 | 488.5, 31.56 | 557.9, 33.64 |
| 8 | 437.7, 30.58 | 482.2, 32.32 | 574.3, 34.21 |
| 9 | 426.2, 30.47 | 487.8, 32.98 | 563.8, 33.30 |
| 10 | 415.6, 30.53 | 501.0, 32.62 | 547.2, 33.30 |

A straight line's slope is Σ (T − T̄) y / Σ (T − T̄)², with the temperatures found, and its error is from the points' errors or their scatter, whichever is larger. With y = ln V the expansion is 14.02/60499 = 232 ± 84 × 10⁻⁶/K, and with y the enthalpy the heat capacity is 26951/60499 = 0.4455 meV/K per atom, or 5.17 ± 0.75 k.

## Structure

g(r) is the density of one element's atoms at a distance r from another's, over their mean density. It was gathered in steps of 0.05 Å, and is printed in steps of 0.1 Å from the first that isn't empty.

At 1190 K:

| r (Å) | S–S | S–Ca | S–Se | S–Hf | Ca–Ca | Ca–Se | Ca–Hf | Se–Se | Se–Hf | Hf–Hf |
| --- | --- | --- | --- | --- | --- | --- | --- | --- | --- | --- |
| 1.85 | 0.24 | 0 | 0 | 0 | 0 | 0 | 0 | 0 | 0 | 0 |
| 1.95 | 1.52 | 0 | 0.04 | 0 | 0 | 0 | 0 | 0 | 0 | 0 |
| 2.05 | 3.01 | 0 | 0.78 | 0 | 0 | 0 | 0 | 0.07 | 0 | 0 |
| 2.15 | 2.34 | 0 | 2.55 | 0.03 | 0 | 0 | 0 | 0.77 | 0 | 0 |
| 2.25 | 0.89 | 0 | 2.81 | 0.67 | 0 | 0 | 0 | 2.89 | 0 | 0 |
| 2.35 | 0.27 | 0.05 | 1.54 | 3.59 | 0 | 0 | 0 | 4.43 | 0.05 | 0 |
| 2.45 | 0.09 | 0.32 | 0.55 | 7.39 | 0 | 0.01 | 0 | 2.99 | 0.50 | 0 |
| 2.55 | 0.05 | 1.29 | 0.22 | 8.39 | 0 | 0.11 | 0 | 1.39 | 1.67 | 0 |
| 2.65 | 0.07 | 2.77 | 0.12 | 6.04 | 0 | 0.31 | 0 | 0.48 | 2.17 | 0 |
| 2.75 | 0.13 | 3.87 | 0.10 | 3.56 | 0 | 0.83 | 0 | 0.26 | 2.27 | 0 |
| 2.85 | 0.23 | 3.99 | 0.18 | 1.93 | 0 | 1.43 | 0 | 0.19 | 1.74 | 0 |
| 2.95 | 0.41 | 3.27 | 0.31 | 1.00 | 0 | 1.75 | 0 | 0.26 | 1.26 | 0.02 |
| 3.05 | 0.66 | 2.52 | 0.44 | 0.53 | 0 | 1.92 | 0.02 | 0.47 | 0.68 | 0.27 |
| 3.15 | 1.03 | 1.97 | 0.66 | 0.42 | 0 | 1.65 | 0.03 | 0.56 | 0.50 | 0.49 |
| 3.25 | 1.30 | 1.58 | 0.93 | 0.31 | 0 | 1.43 | 0.21 | 0.77 | 0.37 | 1.43 |
| 3.35 | 1.50 | 1.18 | 1.11 | 0.33 | 0.04 | 1.37 | 0.47 | 1.06 | 0.38 | 2.74 |
| 3.45 | 1.61 | 1.07 | 1.30 | 0.35 | 0.19 | 1.16 | 0.93 | 1.21 | 0.38 | 3.85 |
| 3.55 | 1.54 | 0.85 | 1.32 | 0.37 | 0.18 | 1.09 | 1.77 | 1.39 | 0.44 | 4.67 |
| 3.65 | 1.46 | 0.81 | 1.29 | 0.42 | 0.23 | 1.02 | 2.19 | 1.45 | 0.41 | 4.16 |
| 3.75 | 1.32 | 0.82 | 1.16 | 0.48 | 0.69 | 1.11 | 2.46 | 1.44 | 0.54 | 3.59 |
| 3.85 | 1.22 | 0.82 | 1.09 | 0.49 | 0.86 | 1.01 | 2.89 | 1.34 | 0.65 | 2.84 |
| 3.95 | 1.11 | 0.77 | 1.03 | 0.54 | 1.13 | 0.99 | 2.78 | 1.21 | 0.57 | 2.09 |
| 4.05 | 1.07 | 0.72 | 0.94 | 0.56 | 1.44 | 1.03 | 3.49 | 1.12 | 0.60 | 1.84 |
| 4.15 | 0.99 | 0.81 | 0.90 | 0.53 | 1.62 | 1.01 | 2.87 | 0.99 | 0.61 | 1.21 |
| 4.25 | 0.95 | 0.84 | 0.89 | 0.57 | 1.72 | 0.96 | 2.80 | 0.97 | 0.52 | 1.02 |
| 4.35 | 0.94 | 0.82 | 0.90 | 0.58 | 1.92 | 0.91 | 2.33 | 0.97 | 0.55 | 1.01 |
| 4.45 | 0.96 | 0.81 | 0.88 | 0.61 | 1.55 | 0.91 | 2.03 | 0.93 | 0.52 | 0.59 |
| 4.55 | 0.98 | 0.76 | 0.89 | 0.64 | 1.69 | 0.94 | 2.23 | 0.95 | 0.58 | 0.88 |
| 4.65 | 1.01 | 0.77 | 0.91 | 0.70 | 2.32 | 0.87 | 1.98 | 0.98 | 0.58 | 0.74 |
| 4.75 | 1.03 | 0.78 | 0.95 | 0.79 | 1.95 | 0.89 | 1.90 | 0.96 | 0.60 | 0.92 |
| 4.85 | 1.06 | 0.81 | 0.99 | 0.78 | 2.31 | 0.76 | 1.88 | 1.06 | 0.57 | 0.70 |
| 4.95 | 1.08 | 0.81 | 1.02 | 0.89 | 1.83 | 0.68 | 1.70 | 1.08 | 0.71 | 0.73 |
| 5.05 | 1.05 | 0.82 | 1.06 | 0.94 | 2.24 | 0.77 | 1.73 | 1.06 | 0.60 | 0.65 |
| 5.15 | 1.05 | 0.84 | 1.04 | 1.05 | 2.04 | 0.80 | 1.62 | 1.11 | 0.78 | 0.59 |
| 5.25 | 1.03 | 0.86 | 1.05 | 1.11 | 2.11 | 0.75 | 1.57 | 1.06 | 0.84 | 0.49 |
| 5.35 | 0.98 | 0.90 | 1.04 | 1.17 | 2.07 | 0.81 | 1.38 | 1.17 | 0.91 | 0.40 |
| 5.45 | 0.95 | 0.94 | 1.04 | 1.25 | 1.90 | 0.82 | 1.29 | 1.08 | 0.96 | 0.38 |
| 5.55 | 0.95 | 1.07 | 1.03 | 1.26 | 1.72 | 0.83 | 0.99 | 1.14 | 1.05 | 0.32 |
| 5.65 | 0.94 | 1.05 | 1.02 | 1.30 | 1.37 | 0.85 | 0.85 | 1.09 | 1.03 | 0.35 |
| 5.75 | 0.92 | 1.15 | 0.99 | 1.32 | 1.37 | 0.97 | 0.77 | 1.05 | 1.15 | 0.37 |
| 5.85 | 0.92 | 1.19 | 0.97 | 1.28 | 1.48 | 0.85 | 0.78 | 1.02 | 1.12 | 0.32 |
| 5.95 | 0.91 | 1.15 | 0.97 | 1.25 | 1.34 | 1.01 | 0.61 | 1.05 | 1.12 | 0.37 |

At 1360 K:

| r (Å) | S–S | S–Ca | S–Se | S–Hf | Ca–Ca | Ca–Se | Ca–Hf | Se–Se | Se–Hf | Hf–Hf |
| --- | --- | --- | --- | --- | --- | --- | --- | --- | --- | --- |
| 1.75 | 0.01 | 0 | 0 | 0 | 0 | 0 | 0 | 0 | 0 | 0 |
| 1.85 | 0.32 | 0 | 0 | 0 | 0 | 0 | 0 | 0 | 0 | 0 |
| 1.95 | 1.71 | 0 | 0.11 | 0 | 0 | 0 | 0 | 0 | 0 | 0 |
| 2.05 | 3.09 | 0 | 0.86 | 0 | 0 | 0 | 0 | 0.07 | 0 | 0 |
| 2.15 | 2.33 | 0 | 2.52 | 0.11 | 0 | 0 | 0 | 0.85 | 0 | 0 |
| 2.25 | 1.00 | 0 | 2.78 | 1.06 | 0 | 0 | 0 | 2.82 | 0.01 | 0 |
| 2.35 | 0.35 | 0.07 | 1.62 | 4.11 | 0 | 0 | 0 | 3.62 | 0.19 | 0 |
| 2.45 | 0.12 | 0.46 | 0.68 | 7.28 | 0 | 0.02 | 0 | 2.74 | 0.90 | 0 |
| 2.55 | 0.07 | 1.52 | 0.28 | 7.61 | 0 | 0.09 | 0 | 1.45 | 2.24 | 0 |
| 2.65 | 0.09 | 2.89 | 0.18 | 5.59 | 0 | 0.51 | 0 | 0.60 | 3.01 | 0 |
| 2.75 | 0.14 | 3.76 | 0.16 | 3.42 | 0 | 1.09 | 0 | 0.31 | 2.85 | 0 |
| 2.85 | 0.24 | 3.69 | 0.24 | 1.88 | 0 | 1.48 | 0 | 0.26 | 2.28 | 0 |
| 2.95 | 0.41 | 3.33 | 0.31 | 1.12 | 0 | 1.80 | 0 | 0.32 | 1.62 | 0.05 |
| 3.05 | 0.68 | 2.59 | 0.48 | 0.70 | 0 | 1.76 | 0.02 | 0.41 | 1.05 | 0.11 |
| 3.15 | 0.96 | 1.89 | 0.73 | 0.43 | 0 | 1.62 | 0.08 | 0.57 | 0.71 | 0.60 |
| 3.25 | 1.24 | 1.45 | 0.96 | 0.36 | 0.09 | 1.48 | 0.34 | 0.74 | 0.54 | 1.63 |
| 3.35 | 1.39 | 1.30 | 1.15 | 0.32 | 0.17 | 1.42 | 0.61 | 0.93 | 0.52 | 2.36 |
| 3.45 | 1.49 | 1.02 | 1.31 | 0.36 | 0.20 | 1.08 | 1.32 | 1.13 | 0.54 | 3.25 |
| 3.55 | 1.44 | 0.98 | 1.37 | 0.36 | 0.30 | 1.09 | 1.69 | 1.16 | 0.57 | 4.08 |
| 3.65 | 1.37 | 0.88 | 1.36 | 0.42 | 0.63 | 1.04 | 2.71 | 1.20 | 0.66 | 3.52 |
| 3.75 | 1.26 | 0.78 | 1.23 | 0.46 | 0.83 | 1.00 | 2.93 | 1.27 | 0.55 | 3.66 |
| 3.85 | 1.18 | 0.79 | 1.16 | 0.45 | 1.08 | 0.96 | 3.56 | 1.17 | 0.66 | 2.50 |
| 3.95 | 1.10 | 0.76 | 1.08 | 0.53 | 1.56 | 0.96 | 3.78 | 0.99 | 0.68 | 1.89 |
| 4.05 | 1.02 | 0.81 | 1.04 | 0.52 | 1.62 | 0.96 | 3.49 | 0.98 | 0.73 | 1.75 |
| 4.15 | 0.98 | 0.84 | 1.00 | 0.54 | 2.04 | 0.91 | 3.17 | 0.88 | 0.74 | 1.46 |
| 4.25 | 0.94 | 0.80 | 0.98 | 0.56 | 1.61 | 1.09 | 2.91 | 0.91 | 0.71 | 0.90 |
| 4.35 | 0.94 | 0.79 | 0.94 | 0.54 | 1.61 | 0.91 | 3.03 | 0.83 | 0.69 | 0.93 |
| 4.45 | 0.94 | 0.73 | 0.99 | 0.58 | 1.93 | 0.90 | 2.59 | 0.80 | 0.68 | 0.93 |
| 4.55 | 0.97 | 0.81 | 0.93 | 0.64 | 1.77 | 0.90 | 2.44 | 0.86 | 0.68 | 0.93 |
| 4.65 | 0.97 | 0.79 | 0.98 | 0.67 | 2.23 | 0.85 | 2.24 | 0.87 | 0.67 | 0.71 |
| 4.75 | 1.00 | 0.82 | 0.99 | 0.70 | 1.68 | 0.88 | 2.14 | 0.89 | 0.66 | 0.82 |
| 4.85 | 1.03 | 0.81 | 1.05 | 0.78 | 1.79 | 0.83 | 2.05 | 0.90 | 0.80 | 0.76 |
| 4.95 | 1.06 | 0.84 | 1.04 | 0.83 | 1.45 | 0.77 | 1.88 | 0.92 | 0.75 | 0.72 |
| 5.05 | 1.05 | 0.86 | 1.08 | 0.92 | 1.84 | 0.80 | 1.92 | 1.01 | 0.83 | 0.75 |
| 5.15 | 1.03 | 0.88 | 1.06 | 0.98 | 1.82 | 0.81 | 1.70 | 1.00 | 0.82 | 0.47 |
| 5.25 | 1.00 | 0.86 | 1.06 | 1.05 | 2.02 | 0.80 | 1.65 | 0.97 | 0.91 | 0.53 |
| 5.35 | 0.99 | 0.92 | 1.07 | 1.08 | 1.82 | 0.94 | 1.55 | 0.97 | 0.97 | 0.43 |
| 5.45 | 0.97 | 1.01 | 1.03 | 1.18 | 1.86 | 0.87 | 1.34 | 1.07 | 1.01 | 0.26 |
| 5.55 | 0.97 | 1.04 | 1.02 | 1.25 | 1.72 | 0.91 | 1.19 | 0.95 | 1.13 | 0.32 |
| 5.65 | 0.94 | 1.11 | 0.98 | 1.24 | 1.35 | 0.89 | 1.04 | 0.97 | 1.11 | 0.25 |
| 5.75 | 0.92 | 1.12 | 1.00 | 1.18 | 1.50 | 0.95 | 1.03 | 0.95 | 1.17 | 0.31 |
| 5.85 | 0.95 | 1.20 | 0.98 | 1.24 | 1.37 | 1.00 | 0.88 | 0.94 | 1.13 | 0.34 |
| 5.95 | 0.92 | 1.21 | 1.00 | 1.22 | 1.06 | 1.01 | 0.92 | 0.99 | 1.20 | 0.55 |

At 1530 K:

| r (Å) | S–S | S–Ca | S–Se | S–Hf | Ca–Ca | Ca–Se | Ca–Hf | Se–Se | Se–Hf | Hf–Hf |
| --- | --- | --- | --- | --- | --- | --- | --- | --- | --- | --- |
| 1.75 | 0.03 | 0 | 0 | 0 | 0 | 0 | 0 | 0 | 0 | 0 |
| 1.85 | 0.40 | 0 | 0.01 | 0 | 0 | 0 | 0 | 0 | 0 | 0 |
| 1.95 | 1.93 | 0 | 0.14 | 0 | 0 | 0 | 0 | 0 | 0 | 0 |
| 2.05 | 2.88 | 0 | 0.95 | 0 | 0 | 0 | 0 | 0.12 | 0 | 0 |
| 2.15 | 2.20 | 0 | 2.23 | 0.16 | 0 | 0 | 0 | 1.16 | 0 | 0 |
| 2.25 | 1.05 | 0.01 | 2.34 | 1.38 | 0 | 0 | 0 | 3.59 | 0.01 | 0 |
| 2.35 | 0.41 | 0.10 | 1.50 | 4.53 | 0 | 0 | 0 | 4.50 | 0.13 | 0 |
| 2.45 | 0.17 | 0.63 | 0.71 | 7.40 | 0 | 0.01 | 0 | 3.39 | 0.68 | 0 |
| 2.55 | 0.12 | 1.68 | 0.31 | 7.47 | 0 | 0.15 | 0 | 1.81 | 1.72 | 0 |
| 2.65 | 0.13 | 3.08 | 0.22 | 5.62 | 0 | 0.33 | 0 | 0.81 | 2.25 | 0 |
| 2.75 | 0.19 | 3.74 | 0.19 | 3.57 | 0 | 0.98 | 0 | 0.41 | 2.23 | 0 |
| 2.85 | 0.32 | 3.72 | 0.25 | 2.14 | 0 | 1.41 | 0 | 0.37 | 1.69 | 0 |
| 2.95 | 0.48 | 3.13 | 0.36 | 1.18 | 0 | 1.43 | 0 | 0.39 | 1.30 | 0.02 |
| 3.05 | 0.75 | 2.57 | 0.49 | 0.79 | 0 | 1.57 | 0.10 | 0.49 | 0.83 | 0.07 |
| 3.15 | 1.00 | 2.11 | 0.70 | 0.53 | 0 | 1.29 | 0.18 | 0.61 | 0.62 | 0.45 |
| 3.25 | 1.24 | 1.72 | 0.93 | 0.45 | 0.09 | 1.08 | 0.24 | 0.85 | 0.49 | 1.51 |
| 3.35 | 1.42 | 1.39 | 1.12 | 0.41 | 0.25 | 1.19 | 0.60 | 1.05 | 0.39 | 2.62 |
| 3.45 | 1.43 | 1.32 | 1.22 | 0.43 | 0.20 | 0.94 | 1.20 | 1.19 | 0.52 | 2.89 |
| 3.55 | 1.46 | 1.03 | 1.21 | 0.46 | 0.31 | 0.95 | 1.55 | 1.31 | 0.51 | 3.26 |
| 3.65 | 1.40 | 0.96 | 1.20 | 0.47 | 0.72 | 0.82 | 2.55 | 1.42 | 0.51 | 4.08 |
| 3.75 | 1.28 | 0.93 | 1.15 | 0.50 | 0.96 | 0.86 | 2.89 | 1.34 | 0.57 | 3.57 |
| 3.85 | 1.23 | 0.94 | 1.05 | 0.52 | 1.26 | 0.69 | 3.13 | 1.27 | 0.65 | 3.29 |
| 3.95 | 1.12 | 0.85 | 1.01 | 0.55 | 1.14 | 0.73 | 3.11 | 1.13 | 0.66 | 2.60 |
| 4.05 | 1.06 | 0.86 | 0.97 | 0.58 | 1.93 | 0.89 | 2.89 | 1.09 | 0.65 | 2.36 |
| 4.15 | 1.00 | 0.91 | 0.94 | 0.64 | 1.99 | 0.75 | 3.06 | 1.02 | 0.58 | 1.81 |
| 4.25 | 0.99 | 0.88 | 0.88 | 0.61 | 2.00 | 0.70 | 2.64 | 1.01 | 0.61 | 1.36 |
| 4.35 | 0.97 | 0.88 | 0.89 | 0.64 | 2.31 | 0.78 | 2.38 | 0.99 | 0.67 | 1.38 |
| 4.45 | 0.96 | 0.94 | 0.90 | 0.64 | 1.95 | 0.79 | 2.49 | 0.92 | 0.59 | 1.42 |
| 4.55 | 0.98 | 0.83 | 0.91 | 0.69 | 2.42 | 0.78 | 2.40 | 0.92 | 0.60 | 1.21 |
| 4.65 | 1.02 | 0.93 | 0.93 | 0.76 | 2.18 | 0.71 | 2.47 | 0.87 | 0.64 | 1.15 |
| 4.75 | 1.05 | 0.86 | 0.92 | 0.79 | 2.27 | 0.71 | 2.22 | 1.05 | 0.62 | 1.08 |
| 4.85 | 1.08 | 0.80 | 0.98 | 0.86 | 2.62 | 0.63 | 2.19 | 0.96 | 0.64 | 1.10 |
| 4.95 | 1.08 | 0.90 | 1.00 | 0.90 | 2.56 | 0.76 | 2.15 | 1.03 | 0.65 | 1.01 |
| 5.05 | 1.06 | 0.92 | 1.02 | 0.96 | 2.15 | 0.67 | 1.98 | 1.04 | 0.80 | 0.65 |
| 5.15 | 1.07 | 0.89 | 1.01 | 1.05 | 2.09 | 0.68 | 1.86 | 1.05 | 0.77 | 0.74 |
| 5.25 | 1.05 | 0.94 | 1.01 | 1.07 | 1.85 | 0.72 | 1.64 | 1.10 | 0.83 | 0.65 |
| 5.35 | 1.01 | 1.02 | 1.01 | 1.16 | 1.97 | 0.68 | 1.71 | 1.12 | 0.82 | 0.54 |
| 5.45 | 0.98 | 1.05 | 1.00 | 1.19 | 1.81 | 0.74 | 1.57 | 1.10 | 0.90 | 0.59 |
| 5.55 | 0.96 | 1.08 | 1.00 | 1.25 | 1.88 | 0.79 | 1.39 | 1.16 | 0.91 | 0.46 |
| 5.65 | 0.96 | 1.11 | 0.98 | 1.28 | 1.89 | 0.82 | 1.19 | 1.13 | 1.01 | 0.58 |
| 5.75 | 0.93 | 1.17 | 0.98 | 1.29 | 1.66 | 0.74 | 1.04 | 1.03 | 1.08 | 0.56 |
| 5.85 | 0.93 | 1.19 | 0.97 | 1.22 | 1.28 | 0.87 | 1.02 | 1.08 | 1.07 | 0.56 |
| 5.95 | 0.93 | 1.28 | 0.97 | 1.22 | 1.26 | 0.91 | 0.89 | 1.05 | 1.07 | 0.53 |

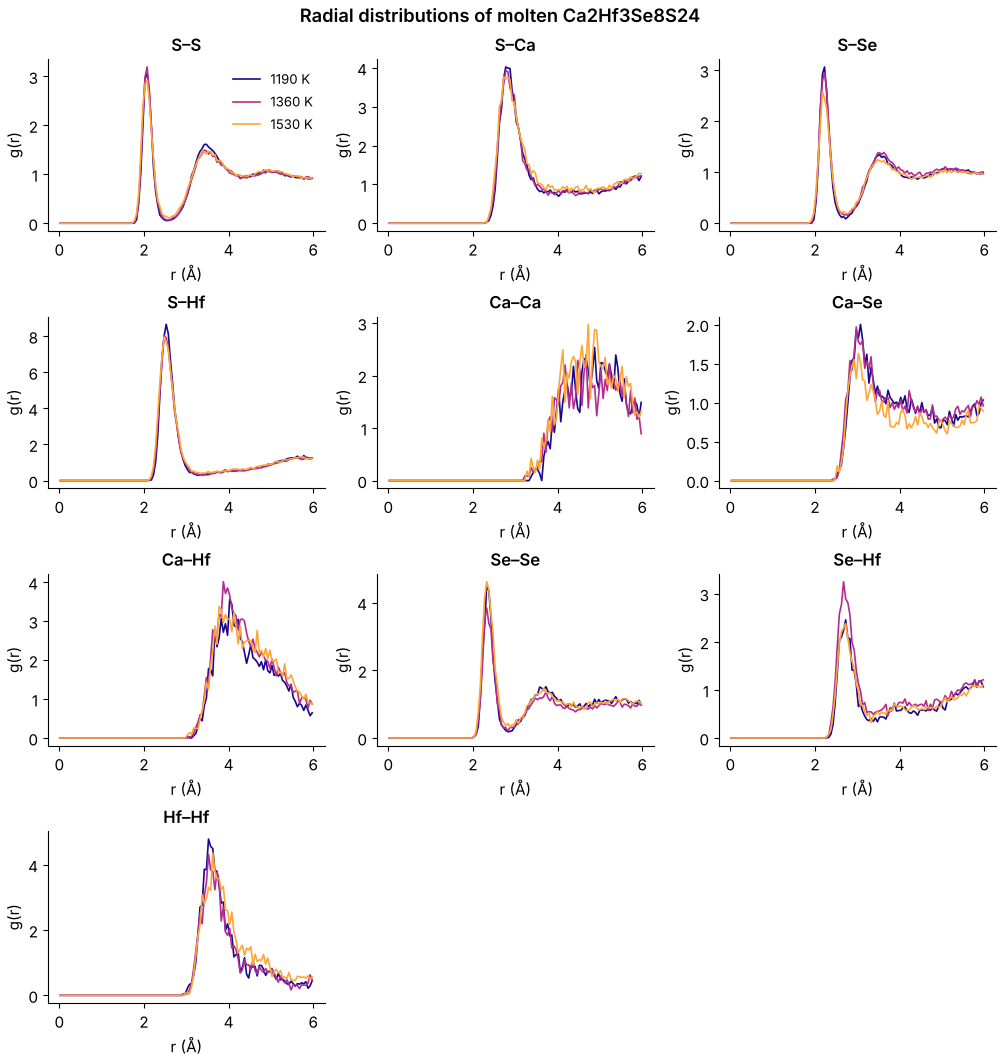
The radial distribution of each pair of elements in molten Ca2Hf3Se8S24, at 1190, 1360 and 1530 K.

The number of neighbours is the integral of 4πr²ρ g(r) out to the minimum after the first peak, on the finer steps. A peak under 0.8 doesn't count, and a pair is left out unless g(r), smoothed, then falls to under 1 and under 0.6 of the peak within the range gathered.

| T (K) | Pair | Peak (Å) | Height | Minimum (Å) | Of the second round the first | Of the first round the second |
| --- | --- | --- | --- | --- | --- | --- |
| 1190 | S–S | 2.08 | 3.1 | 2.60 | 0.99 | 0.99 |
| 1360 | S–S | 2.08 | 3.2 | 2.60 | 1.00 | 1.00 |
| 1530 | S–S | 2.08 | 2.9 | 2.60 | 0.99 | 0.99 |
| 1190 | S–Ca | 2.78 | 4.0 | 4.05 | 0.60 | 7.16 |
| 1360 | S–Ca | 2.78 | 3.9 | 4.45 | 0.69 | 8.28 |
| 1530 | S–Ca | 2.73 | 3.8 | 4.85 | 0.88 | 10.56 |
| 1190 | S–Se | 2.23 | 3.1 | 2.75 | 0.39 | 1.17 |
| 1360 | S–Se | 2.23 | 2.9 | 2.75 | 0.39 | 1.18 |
| 1530 | S–Se | 2.18 | 2.6 | 2.75 | 0.36 | 1.07 |
| 1190 | S–Hf | 2.53 | 8.7 | 3.30 | 0.76 | 6.09 |
| 1360 | S–Hf | 2.48 | 8.0 | 3.40 | 0.73 | 5.81 |
| 1530 | S–Hf | 2.48 | 7.9 | 3.40 | 0.74 | 5.93 |
| 1190 | Ca–Se | 3.08 | 2.0 | 4.95 | 3.19 | 0.80 |
| 1360 | Ca–Se | 2.98 | 2.0 | 5.00 | 3.10 | 0.78 |
| 1530 | Ca–Se | 3.03 | 1.6 | 4.85 | 2.29 | 0.57 |
| 1190 | Se–Se | 2.33 | 4.5 | 2.85 | 0.68 | 0.68 |
| 1360 | Se–Se | 2.33 | 3.8 | 2.85 | 0.60 | 0.60 |
| 1530 | Se–Se | 2.33 | 4.6 | 2.90 | 0.76 | 0.76 |
| 1190 | Se–Hf | 2.73 | 2.5 | 3.40 | 0.30 | 0.81 |
| 1360 | Se–Hf | 2.68 | 3.2 | 3.40 | 0.39 | 1.05 |
| 1530 | Se–Hf | 2.73 | 2.4 | 3.35 | 0.29 | 0.77 |
| 1360 | Hf–Hf | 3.53 | 4.3 | 5.70 | 1.85 | 1.85 |
| 1530 | Hf–Hf | 3.62 | 4.4 | 5.60 | 2.13 | 2.13 |

The same integral, out to about a covalent bond's length, shows bonds between elements that were given negative nominal charges, which those charges don't allow for. The crystal's are counted for as many atoms.

| T (K) | Pair | Within (Å) | Bonds in the box |
| --- | --- | --- | --- |
| crystal at rest | S–S | 2.40 | 96.0 |
| 1190 | S–S | 2.40 | 92.4 |
| 1360 | S–S | 2.40 | 93.0 |
| 1530 | S–S | 2.40 | 91.0 |

## Diffusion

The mean squared displacement of S, in Å²:

| Time (ps) | 1190 K | 1360 K | 1530 K |
| --- | --- | --- | --- |
| 0.1 | 0.35 | 0.42 | 0.49 |
| 0.2 | 0.74 | 0.92 | 1.12 |
| 0.3 | 1.09 | 1.40 | 1.73 |
| 0.4 | 1.41 | 1.85 | 2.32 |
| 0.7 | 2.19 | 3.01 | 3.93 |
| 1.2 | 3.17 | 4.47 | 6.25 |
| 1.9 | 4.22 | 6.03 | 9.08 |
| 3.1 | 5.60 | 8.19 | 13.46 |
| 5.0 | 7.45 | 10.95 | 20.01 |
| 7.5 | 9.53 | 14.47 | 28.92 |
| 10.0 | 11.39 | 17.78 | 36.59 |
| 12.5 | 13.23 | 21.37 | 44.05 |
| 15.0 | 15.29 | 24.81 | 51.41 |
| 17.5 | 16.55 | 28.39 | 58.39 |
| 20.0 | 18.03 | 30.91 | 64.63 |

The mean squared displacement of Ca, in Å²:

| Time (ps) | 1190 K | 1360 K | 1530 K |
| --- | --- | --- | --- |
| 0.1 | 0.39 | 0.47 | 0.54 |
| 0.2 | 0.76 | 0.95 | 1.15 |
| 0.3 | 1.05 | 1.33 | 1.67 |
| 0.4 | 1.28 | 1.66 | 2.15 |
| 0.7 | 1.85 | 2.53 | 3.51 |
| 1.2 | 2.63 | 3.72 | 5.50 |
| 1.9 | 3.52 | 5.16 | 7.97 |
| 3.1 | 4.74 | 7.21 | 11.77 |
| 5.0 | 6.55 | 9.93 | 17.63 |
| 7.5 | 9.09 | 13.42 | 26.17 |
| 10.0 | 11.50 | 17.04 | 34.38 |
| 12.5 | 13.24 | 21.07 | 43.23 |
| 15.0 | 16.67 | 24.33 | 53.40 |
| 17.5 | 18.67 | 27.08 | 63.79 |
| 20.0 | 22.46 | 30.89 | 71.74 |

The mean squared displacement of Se, in Å²:

| Time (ps) | 1190 K | 1360 K | 1530 K |
| --- | --- | --- | --- |
| 0.1 | 0.24 | 0.28 | 0.32 |
| 0.2 | 0.64 | 0.76 | 0.90 |
| 0.3 | 1.05 | 1.27 | 1.55 |
| 0.4 | 1.44 | 1.76 | 2.22 |
| 0.7 | 2.38 | 3.07 | 4.13 |
| 1.2 | 3.57 | 4.74 | 6.89 |
| 1.9 | 4.82 | 6.56 | 10.18 |
| 3.1 | 6.56 | 9.00 | 15.10 |
| 5.0 | 8.73 | 12.18 | 21.88 |
| 7.5 | 11.09 | 16.43 | 30.97 |
| 10.0 | 13.47 | 20.31 | 38.75 |
| 12.5 | 15.43 | 23.62 | 45.10 |
| 15.0 | 17.45 | 26.81 | 52.72 |
| 17.5 | 18.63 | 30.20 | 60.09 |
| 20.0 | 20.19 | 32.97 | 68.61 |

The mean squared displacement of Hf, in Å²:

| Time (ps) | 1190 K | 1360 K | 1530 K |
| --- | --- | --- | --- |
| 0.1 | 0.11 | 0.13 | 0.15 |
| 0.2 | 0.27 | 0.33 | 0.39 |
| 0.3 | 0.41 | 0.51 | 0.61 |
| 0.4 | 0.52 | 0.67 | 0.83 |
| 0.7 | 0.83 | 1.12 | 1.47 |
| 1.2 | 1.22 | 1.71 | 2.43 |
| 1.9 | 1.59 | 2.35 | 3.63 |
| 3.1 | 2.05 | 3.18 | 5.60 |
| 5.0 | 2.70 | 4.38 | 8.54 |
| 7.5 | 3.54 | 5.70 | 12.94 |
| 10.0 | 4.37 | 7.25 | 17.16 |
| 12.5 | 5.11 | 8.68 | 21.65 |
| 15.0 | 5.94 | 10.16 | 25.91 |
| 17.5 | 6.72 | 11.99 | 30.71 |
| 20.0 | 7.15 | 13.19 | 34.86 |

D is a sixth of the slope between a tenth and four tenths of the run, with an error from resampling the atoms. The table has it in 10⁻⁵ cm²/s, which is a tenth of an Å²/ps.

| Element | 1190 K | 1360 K | 1530 K |
| --- | --- | --- | --- |
| S | 1.18 ± 0.08 | 2.25 ± 0.12 | 4.93 ± 0.26 |
| Ca | 1.71 ± 0.35 | 2.32 ± 0.26 | 6.09 ± 1.18 |
| Se | 1.27 ± 0.12 | 2.29 ± 0.16 | 5.04 ± 0.50 |
| Hf | 0.51 ± 0.07 | 1.00 ± 0.13 | 2.93 ± 0.42 |

## Viscosity

The viscosity is V/kT times the integral of a shear stress's correlation with itself. Five independent shear stresses were followed, each in two halves of the run, and the error is the standard error of those ten. The table has the integral in mPa s against its upper limit.

| Limit (ps) | 1190 K | 1360 K | 1530 K |
| --- | --- | --- | --- |
| 0.2 | 0.93 ± 0.04 | 0.82 ± 0.04 | 0.63 ± 0.03 |
| 0.4 | 1.19 ± 0.07 | 1.02 ± 0.09 | 0.71 ± 0.04 |
| 0.6 | 1.35 ± 0.08 | 1.15 ± 0.14 | 0.74 ± 0.06 |
| 0.8 | 1.49 ± 0.09 | 1.27 ± 0.20 | 0.73 ± 0.08 |
| 1.0 | 1.65 ± 0.11 | 1.37 ± 0.26 | 0.77 ± 0.10 |
| 1.2 | 1.75 ± 0.14 | 1.45 ± 0.29 | 0.79 ± 0.12 |
| 1.4 | 1.89 ± 0.17 | 1.56 ± 0.35 | 0.82 ± 0.13 |
| 1.6 | 2.00 ± 0.22 | 1.66 ± 0.38 | 0.88 ± 0.16 |
| 1.8 | 2.18 ± 0.22 | 1.73 ± 0.41 | 0.92 ± 0.17 |
| 2.0 | 2.41 ± 0.26 | 1.82 ± 0.45 | 0.94 ± 0.18 |
| 2.2 | 2.59 ± 0.29 | 1.91 ± 0.49 | 0.94 ± 0.21 |
| 2.4 | 2.73 ± 0.33 | 2.01 ± 0.52 | 0.89 ± 0.21 |
| 2.6 | 2.80 ± 0.36 | 2.11 ± 0.55 | 0.86 ± 0.22 |
| 2.8 | 2.92 ± 0.40 | 2.21 ± 0.60 | 0.83 ± 0.22 |
| 3.0 | 2.97 ± 0.43 | 2.32 ± 0.64 | 0.81 ± 0.24 |
| 3.2 | 3.01 ± 0.44 | 2.44 ± 0.68 | 0.83 ± 0.25 |
| 3.4 | 3.09 ± 0.49 | 2.52 ± 0.73 | 0.86 ± 0.27 |
| 3.6 | 3.19 ± 0.51 | 2.58 ± 0.77 | 0.88 ± 0.29 |
| 3.8 | 3.31 ± 0.52 | 2.68 ± 0.79 | 0.93 ± 0.29 |
| 4.0 | 3.44 ± 0.54 | 2.74 ± 0.84 | 0.95 ± 0.28 |

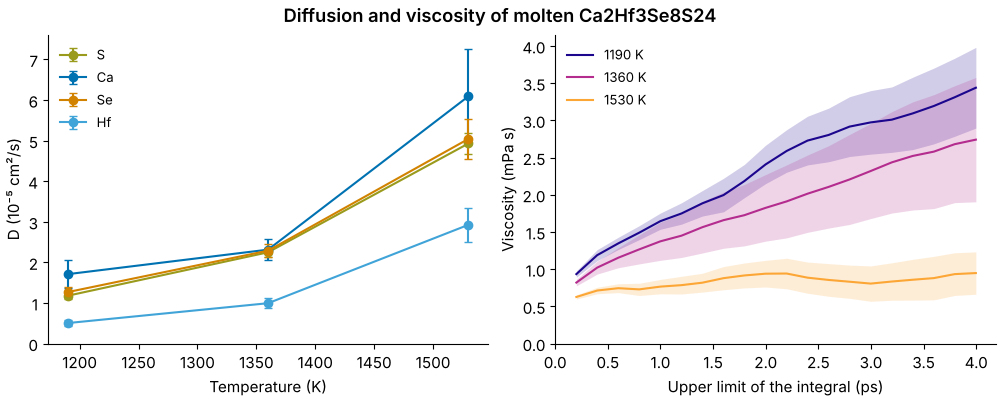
Each element's diffusion coefficient in molten Ca2Hf3Se8S24 against temperature (left), and the Green–Kubo integral of its shear stress with its standard error (right). Its noise grows with the limit, so a viscosity is read from the first stretch that rises by under 15%, if there is one, and leaves out any later drift.

Noise grows with the limit, so the value taken is the mean over the first stretch, from 0.6, 1, 1.4 or 2 ps to twice that, in which the integral rises by under 15%. Half that stretch's change is added to its error in quadrature. Failing such a stretch the last is used, and gives only a lower limit if the rise is larger than the error. At 1190 K it is over 2.95 ± 0.66 mPa s, from 2 to 4 ps. At 1360 K it is over 2.30 ± 0.79 mPa s, from 2 to 4 ps. At 1530 K it is 0.76 ± 0.09 mPa s, from 0.6 to 1.2 ps.
